# Inelastic neutron scattering: LiGaPdI4, polymorph S1

The nominal charges in LiGaPdI4 are Li +1, Ga +1, Pd +2 and I -1.

The phonons here are calculated in the learned interatomic potential that was used for the structure search.

A neutron that creates a phonon loses that phonon's energy, so the scattering at each momentum transfer Q maps the spectrum. For one mode of angular frequency ω and eigenvector e, the strength is |Σ b·exp(−Q·U·Q/2)·(Q·e)/√m|²·(n + 1)·ħ/(2ω). Σ runs over the primitive cell's N atoms, b is the natural element's coherent scattering length in pymatgen's table, U the atom's mean square displacement, m its mass and n the mode's occupation. The dynamical matrix is taken at Q with the atoms' positions in its phases, so e already holds the phase factor through which the atoms interfere. S(Q, E) is the sum of the strengths in an energy bin, averaged over the directions of Q, and divided by N and by the bin's width. Modes under 0.1 THz are left out.

Polymorph S1's values are those of ordering S1 (P4_322, 28 atoms) alone. It stands for 100% of the weight at 300 K, which is its own and that of any other orderings that weren't calculated and are assigned to it. It is periodic, so disorder among the sites isn't included.

## Polymorph S1

The phonons are the learned potential's, from a supercell of 1456 atoms. In each of 40 shells of Q, 0.25 1/Å thick, 100 vectors were drawn at random. The table gives S(Q, E) in thousandths of fm² per meV and atom, averaged over ranges of Q in 1/Å. Empty rows are skipped. Below the optical modes the scattering comes from few of the vectors, and is the least sure. Warming fills the low modes, but its thermal factor also weakens every one-phonon line, so the warm spectrum can lie under the cold one at high energies.

| Energy (meV) | 20 K, Q 0 to 2 | 20 K, Q 2 to 4 | 20 K, Q 4 to 6 | 20 K, Q 6 to 8 | 20 K, Q 8 to 10 | 300 K, Q 2 to 10 |
| --- | --- | --- | --- | --- | --- | --- |
| 0.0 to 0.9 | 0.1 | 8.6 | 16.6 | 63.3 | 64.0 | 200.1 |
| 0.9 to 1.7 | 1.3 | 27.1 | 34.4 | 82.3 | 193.7 | 345.4 |
| 1.7 to 2.6 | 2.8 | 33.3 | 102.0 | 145.3 | 240.9 | 468.2 |
| 2.6 to 3.5 | 4.5 | 50.3 | 121.5 | 250.9 | 326.0 | 559.2 |
| 3.5 to 4.4 | 6.4 | 66.2 | 154.6 | 292.5 | 442.7 | 590.5 |
| 4.4 to 5.2 | 7.8 | 67.5 | 164.4 | 298.9 | 429.0 | 531.9 |
| 5.2 to 6.1 | 7.2 | 56.8 | 142.6 | 259.5 | 388.8 | 413.9 |
| 6.1 to 7.0 | 6.4 | 56.1 | 145.1 | 260.8 | 394.5 | 371.3 |
| 7.0 to 7.8 | 5.6 | 47.6 | 113.8 | 211.7 | 324.9 | 277.7 |
| 7.8 to 8.7 | 5.2 | 53.7 | 128.9 | 229.8 | 346.5 | 279.4 |
| 8.7 to 9.6 | 4.6 | 43.8 | 114.0 | 189.9 | 305.7 | 222.4 |
| 9.6 to 10.5 | 4.6 | 42.7 | 109.9 | 192.6 | 282.4 | 199.7 |
| 10.5 to 11.3 | 2.5 | 26.1 | 66.3 | 113.7 | 180.6 | 114.6 |
| 11.3 to 12.2 | 2.1 | 16.9 | 44.6 | 81.4 | 125.6 | 74.9 |
| 12.2 to 13.1 | 1.2 | 10.1 | 24.9 | 50.0 | 71.7 | 41.1 |
| 13.1 to 13.9 | 0.2 | 2.1 | 5.2 | 9.1 | 14.2 | 7.8 |
| 13.9 to 14.8 | 0.4 | 4.4 | 11.2 | 20.5 | 29.1 | 15.7 |
| 14.8 to 15.7 | 1.2 | 11.1 | 30.5 | 55.9 | 84.1 | 41.8 |
| 15.7 to 16.6 | 0.6 | 3.9 | 10.7 | 17.0 | 25.8 | 13.7 |
| 16.6 to 17.4 | 0.4 | 2.4 | 6.7 | 11.2 | 19.5 | 9.0 |
| 17.4 to 18.3 | 2.1 | 15.0 | 37.4 | 66.5 | 105.9 | 49.3 |
| 18.3 to 19.2 | 0.4 | 2.5 | 7.5 | 12.3 | 22.8 | 7.9 |
| 19.2 to 20.0 | 0.5 | 2.5 | 6.8 | 12.4 | 17.5 | 7.0 |
| 20.0 to 20.9 | 3.6 | 16.0 | 43.8 | 82.6 | 120.6 | 44.0 |
| 20.9 to 21.8 | 2.7 | 14.2 | 36.1 | 63.4 | 86.0 | 34.2 |
| 21.8 to 22.6 | 4.4 | 19.1 | 49.1 | 90.1 | 134.3 | 52.7 |
| 22.6 to 23.5 | 1.6 | 7.8 | 19.7 | 33.2 | 47.0 | 16.9 |
| 23.5 to 24.4 | 0.7 | 4.5 | 11.4 | 17.3 | 24.9 | 9.1 |
| 24.4 to 25.3 | 0.9 | 4.9 | 11.7 | 21.7 | 31.7 | 10.6 |
| 25.3 to 26.1 | 1.1 | 6.1 | 16.5 | 28.3 | 34.2 | 12.9 |
| 26.1 to 27.0 | 0.3 | 1.3 | 4.2 | 6.7 | 7.2 | 2.8 |
| 27.0 to 27.9 | 3.0 | 15.4 | 38.9 | 65.3 | 96.2 | 32.6 |
| 27.9 to 28.7 | 1.4 | 7.8 | 19.6 | 33.9 | 46.0 | 15.5 |
| 28.7 to 29.6 | 1.5 | 9.2 | 22.5 | 35.8 | 45.2 | 16.0 |
| 29.6 to 30.5 | 1.1 | 6.4 | 15.2 | 24.9 | 30.5 | 10.7 |
| 30.5 to 31.4 | 1.1 | 5.4 | 13.5 | 23.8 | 29.6 | 10.3 |
| 31.4 to 32.2 | 1.0 | 4.8 | 11.5 | 18.5 | 27.5 | 8.7 |
| 32.2 to 33.1 | 0.8 | 3.9 | 9.6 | 15.8 | 18.7 | 6.8 |
| 33.1 to 34.0 | 0.2 | 0.8 | 2.4 | 4.1 | 5.1 | 1.7 |

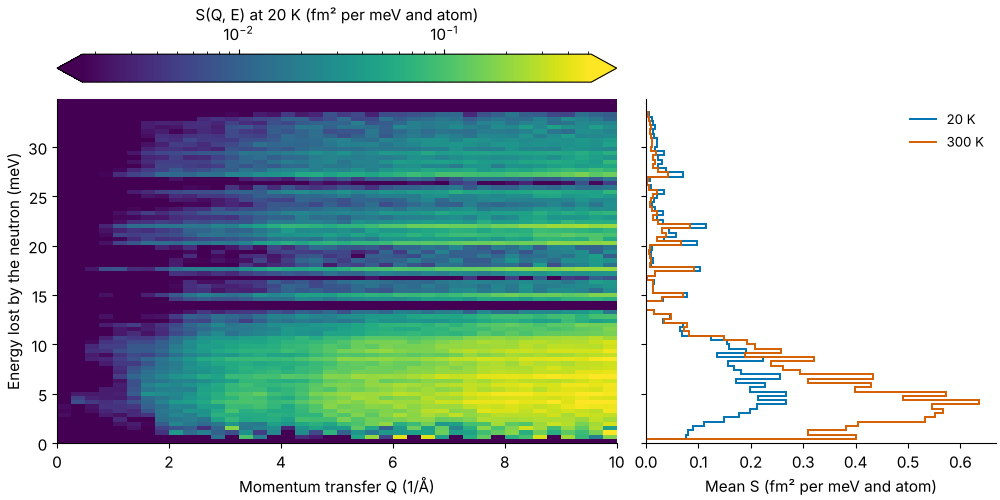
The coherent one-phonon scattering by a powder of S1 at 20 K (left, on a logarithmic scale), and its mean over Q from 2 to 10 1/Å at two temperatures (right). The speckle comes from sampling 100 vectors in each shell of Q.

These are the peaks of the mean spectrum at 20 K. A peak is a bin, 0.44 meV wide, that stands over three combined standard errors above the dip between it and any higher one. The search starts after the first bin that lies wholly above 0.1 THz, and at most the ten highest are listed.

| Energy (meV) | THz | S (fm² per meV and atom) | Standard error of S over ten batches of directions |
| --- | --- | --- | --- |
| 4.1 | 1.00 | 0.2666 | ±0.0069 |
| 5.0 | 1.21 | 0.2664 | ±0.0038 |
| 5.9 | 1.42 | 0.2264 | ±0.0040 |
| 6.8 | 1.63 | 0.2559 | ±0.0042 |
| 8.5 | 2.05 | 0.2224 | ±0.0031 |
| 9.4 | 2.26 | 0.1912 | ±0.0022 |
| 15.0 | 3.63 | 0.0773 | ±0.0014 |
| 17.6 | 4.27 | 0.1026 | ±0.0009 |
| 20.3 | 4.90 | 0.0982 | ±0.0015 |
| 22.0 | 5.32 | 0.1136 | ±0.0011 |

## Limits

As a test, six supercells were drawn from the harmonic phonons' own distribution of displacements, with zero-point motion. This is the rms force that the harmonic constants miss in them, as a share of the whole, at the first of 100, 300 and 600 K where it passes 40%. The test's supercell is smaller than the phonons', and has harmonic constants of its own. A large share need not shift an element's mean frequency much.

| T (K) | All atoms of S1 | Li | Ga | Pd | I |
| --- | --- | --- | --- | --- | --- |
| 300 | 35% | 54% | 33% | 33% | 33% |
| 600 | 50% | 66% | 49% | 48% | 48% |

The bars cover the sampling alone. Incoherent scattering, absorption, scattering by several phonons and the modes' widths are left out, as is which Q and E an instrument can reach. In S1 50% of the rms force at 600 K isn't harmonic, so its values at that temperature and above are rough. For Li in S1 54% of the rms force isn't harmonic at 300 K, so that element's motion is rough from there. No separate long-range electric term is added to the phonons, so the splitting of longitudinal from transverse optical modes is missing at Γ and rough near it.
